# Thermal expansion and heat capacity: Ca3Sc2P4O16, polymorph F1

The nominal charges in Ca3Sc2P4O16 are Ca +2, Sc +3, P +5 and O -2.

The phonons here are calculated in the learned interatomic potential that was used for the structure search.

A harmonic crystal doesn't expand. A real one does because its frequencies change with strain, so that straining it can lower the phonons' free energy at the cost of some elastic energy. Two routes are taken. The first expands to first order about the static structure, which gives every direction. The second finds the least of the free energy over several volumes, which also gives the bulk modulus against temperature, but it keeps the static shape of the cell at each volume. Neither includes the change of frequency that the phonons' own amplitudes bring.

Polymorph F1's values are those of ordering F1-1 (P1, 50 atoms) alone. It stands for 100% of the weight at 300 K, which is its own and that of any other orderings that weren't calculated and are assigned to it. It is periodic, so disorder among the sites isn't included.

## Polymorph F1

The ordering (P1, 50 atoms) was taken from DFT and relaxed again in the learned potential, since phonons need a structure at rest in the forces that are used. Its volume went from 12.620 to 12.695 Å³ per atom, a change of 0.6%, and the furthest that an atom moved within the cell was 0.063 Å. The conventional cell is then a = 4.930, b = 8.608 and c = 15.014 Å, with α = 86.0°, β = 89.4° and γ = 87.1°.

The force constants come from moving each of the 50 atoms of the primitive cell by ±0.02 Å along three axes, in a supercell of 3150 atoms whose shortest repeat is 36.2 Å. On a mesh of 12×6×4 wave vectors, which avoids Γ, the frequencies reach 36.64 THz and average 14.54 THz. The lowest is 0.37 THz, so none is imaginary.

The mesh's modes are spread as follows, per atom of the crystal. Each mode is divided among the elements by their shares of its kinetic energy.

| Frequency (THz) | All | O | P | Ca | Sc |
| --- | --- | --- | --- | --- | --- |
| 0.00 to 1.22 | 0.0044 | 0.0019 | 0.0009 | 0.0009 | 0.0007 |
| 1.22 to 2.44 | 0.0594 | 0.0300 | 0.0094 | 0.0137 | 0.0064 |
| 2.44 to 3.66 | 0.1750 | 0.0967 | 0.0249 | 0.0354 | 0.0180 |
| 3.66 to 4.89 | 0.2128 | 0.1116 | 0.0270 | 0.0537 | 0.0205 |
| 4.89 to 6.11 | 0.2606 | 0.1507 | 0.0287 | 0.0639 | 0.0173 |
| 6.11 to 7.33 | 0.2515 | 0.1513 | 0.0253 | 0.0558 | 0.0190 |
| 7.33 to 8.55 | 0.2199 | 0.1191 | 0.0165 | 0.0612 | 0.0231 |
| 8.55 to 9.77 | 0.1861 | 0.0924 | 0.0125 | 0.0417 | 0.0395 |
| 9.77 to 10.99 | 0.1219 | 0.0533 | 0.0071 | 0.0175 | 0.0441 |
| 10.99 to 12.21 | 0.0696 | 0.0385 | 0.0046 | 0.0053 | 0.0212 |
| 12.21 to 13.43 | 0.1372 | 0.1210 | 0.0041 | 0.0032 | 0.0089 |
| 13.43 to 14.66 | 0.1456 | 0.1324 | 0.0046 | 0.0023 | 0.0063 |
| 14.66 to 15.88 | 0.0360 | 0.0330 | 0.0011 | 0.0008 | 0.0011 |
| 15.88 to 17.10 | 0.1224 | 0.0881 | 0.0315 | 0.0010 | 0.0017 |
| 17.10 to 18.32 | 0.1496 | 0.1083 | 0.0367 | 0.0012 | 0.0035 |
| 18.32 to 19.54 | 0.1481 | 0.1072 | 0.0349 | 0.0012 | 0.0048 |
| 19.54 to 20.76 | 0.0600 | 0.0445 | 0.0125 | 0.0005 | 0.0024 |
| 26.87 to 28.09 | 0.0089 | 0.0066 | 0.0023 | 0.0000 | 0.0000 |
| 28.09 to 29.31 | 0.0256 | 0.0190 | 0.0063 | 0.0001 | 0.0001 |
| 29.31 to 30.53 | 0.1526 | 0.1274 | 0.0245 | 0.0002 | 0.0005 |
| 30.53 to 31.75 | 0.1794 | 0.1234 | 0.0554 | 0.0002 | 0.0005 |
| 31.75 to 32.98 | 0.0989 | 0.0595 | 0.0391 | 0.0001 | 0.0002 |
| 32.98 to 34.20 | 0.0664 | 0.0391 | 0.0271 | 0.0001 | 0.0001 |
| 34.20 to 35.42 | 0.0832 | 0.0500 | 0.0329 | 0.0002 | 0.0001 |
| 35.42 to 36.64 | 0.0250 | 0.0149 | 0.0100 | 0.0000 | 0.0001 |

### Heat capacity and entropy

With x = hν/kT, a mode adds k·x²eˣ/(eˣ − 1)² to the heat capacity, k[x/(eˣ − 1) − ln(1 − e⁻ˣ)] to the entropy, and hν/2 + kT ln(1 − e⁻ˣ) to the free energy. These are averaged over the mesh, and given per atom. The mean square frequency is 314.90 THz², which corresponds to a Debye temperature of (h/k)·√(5⟨ν²⟩/3) = 1099 K.

| T (K) | Free energy (meV) | Energy (meV) | Entropy (k) | Cv (k) | Cv (J/(g K)) |
| --- | --- | --- | --- | --- | --- |
| 0 | 90.20 | 90.20 | 0.0000 | 0.0000 | 0.0000 |
| 30 | 90.18 | 90.25 | 0.0242 | 0.0768 | 0.0271 |
| 40 | 90.15 | 90.35 | 0.0572 | 0.1602 | 0.0564 |
| 50 | 90.08 | 90.53 | 0.1036 | 0.2612 | 0.0920 |
| 75 | 89.70 | 91.39 | 0.2615 | 0.5371 | 0.1892 |
| 100 | 88.93 | 92.83 | 0.4523 | 0.7966 | 0.2806 |
| 125 | 87.74 | 94.79 | 0.6550 | 1.0234 | 0.3606 |
| 150 | 86.11 | 97.22 | 0.8593 | 1.2194 | 0.4296 |
| 200 | 81.54 | 103.19 | 1.2558 | 1.5377 | 0.5417 |
| 250 | 75.32 | 110.37 | 1.6266 | 1.7850 | 0.6289 |
| 300 | 67.57 | 118.50 | 1.9701 | 1.9829 | 0.6986 |
| 350 | 58.38 | 127.40 | 2.2883 | 2.1431 | 0.7550 |
| 400 | 47.88 | 136.92 | 2.5833 | 2.2735 | 0.8009 |
| 450 | 36.15 | 146.96 | 2.8574 | 2.3798 | 0.8384 |
| 500 | 23.28 | 157.40 | 3.1128 | 2.4667 | 0.8690 |
| 600 | −5.57 | 179.26 | 3.5748 | 2.5972 | 0.9150 |
| 700 | −38.17 | 202.05 | 3.9823 | 2.6875 | 0.9468 |
| 800 | −74.08 | 225.50 | 4.3456 | 2.7517 | 0.9694 |
| 900 | −112.96 | 249.43 | 4.6726 | 2.7986 | 0.9859 |
| 1000 | −154.52 | 273.70 | 4.9693 | 2.8337 | 0.9983 |

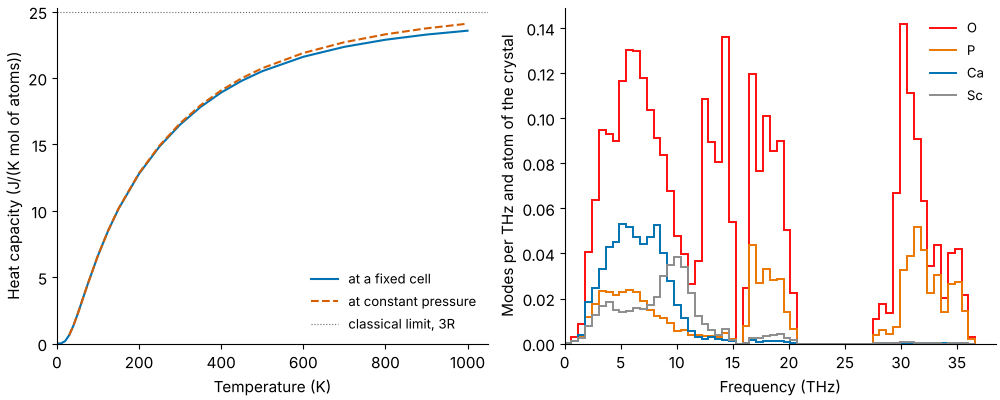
The lattice's heat capacity in F1 (left), and the density of the phonons from which it comes, divided among the elements by their shares of each mode's kinetic energy (right).

### Stiffness

The cell was strained by ±0.6% in each of the six Voigt directions, with shears as engineering strains, and its atoms were relaxed each time. x, y and z are the Cartesian axes in which the conventional cell's unit vectors are a = (1.000, 0.000, 0.000), b = (0.051, 0.999, 0.000), c = (0.010, 0.070, 0.997). Stresses are in GPa, and positive in tension.

| Strain | xx | yy | zz | yz | xz | xy | Energy (meV/atom) | Largest shift (Å) |
| --- | --- | --- | --- | --- | --- | --- | --- | --- |
| +xx | 0.799 | 0.293 | 0.292 | 0.022 | −0.082 | 0.029 | 0.186 | 0.028 |
| −xx | −0.815 | −0.303 | −0.309 | −0.025 | 0.089 | −0.030 | 0.193 | 0.028 |
| +yy | 0.292 | 0.903 | 0.360 | 0.048 | −0.049 | 0.026 | 0.215 | 0.019 |
| −yy | −0.304 | −0.916 | −0.374 | −0.048 | 0.050 | −0.025 | 0.217 | 0.021 |
| +zz | 0.292 | 0.361 | 0.912 | 0.005 | −0.057 | 0.036 | 0.218 | 0.019 |
| −zz | −0.310 | −0.374 | −0.937 | −0.006 | 0.064 | −0.039 | 0.217 | 0.018 |
| +yz | 0.022 | 0.045 | 0.003 | 0.323 | 0.010 | −0.005 | 0.077 | 0.017 |
| −yz | −0.025 | −0.050 | −0.009 | −0.322 | −0.010 | 0.004 | 0.077 | 0.018 |
| +xz | −0.090 | −0.051 | −0.065 | 0.009 | 0.343 | −0.002 | 0.081 | 0.015 |
| −xz | 0.081 | 0.046 | 0.057 | −0.011 | −0.341 | 0.001 | 0.081 | 0.015 |
| +xy | 0.029 | 0.022 | 0.036 | −0.005 | −0.001 | 0.243 | 0.058 | 0.026 |
| −xy | −0.030 | −0.028 | −0.041 | 0.004 | 0.001 | −0.248 | 0.054 | 0.023 |

Each column of the stiffness is the difference between two such stresses over 0.012. So C₁₁ = (0.799 − (−0.815))/0.012 = 134.5 GPa. Making the matrix symmetric and giving it the relaxed structure's symmetry changes no entry by more than 0.1 GPa.

| C (GPa) | xx | yy | zz | yz | xz | xy |
| --- | --- | --- | --- | --- | --- | --- |
| xx | 134.5 | 49.7 | 50.1 | 3.9 | −14.2 | 4.9 |
| yy | 49.7 | 151.5 | 61.2 | 8.0 | −8.1 | 4.2 |
| zz | 50.1 | 61.2 | 154.1 | 1.0 | −10.1 | 6.3 |
| yz | 3.9 | 8.0 | 1.0 | 53.8 | 1.6 | −0.7 |
| xz | −14.2 | −8.1 | −10.1 | 1.6 | 57.0 | −0.2 |
| xy | 4.9 | 4.2 | 6.3 | −0.7 | −0.2 | 40.9 |

Its least eigenvalue is 40.4 GPa, so it resists every strain. Its inverse is the compliance S, and one over the sum of S's upper left nine entries is the static bulk modulus under even pressure, 80.8 GPa.

### Grüneisen parameters

The force constants were calculated again in each of the twelve strained cells. A mode with eigenvector e and angular frequency ω then has γᵢ = −⟨e|∂D/∂εᵢ|e⟩/(2ω²) = −∂ln ω/∂εᵢ, where D is the dynamical matrix, and its volume parameter is the mean of γ along x, y and z. The optical modes at Γ are these. Modes within 0.005 THz share their mean. No separate long-range electric term is added to the phonons, so the splitting of longitudinal from transverse optical modes is missing at Γ and rough near it.

| Mode | THz | Mostly | γ xx | γ yy | γ zz | γ volume |
| --- | --- | --- | --- | --- | --- | --- |
| 4 | 1.76 | O 64% | −5.03 | 3.43 | −1.92 | −1.17 |
| 5 | 2.27 | O 44% | 2.00 | 3.08 | 2.19 | 2.42 |
| 6 | 2.47 | O 44% | 0.46 | 0.80 | 0.25 | 0.50 |
| 7 | 2.62 | O 49% | 1.64 | 1.93 | 1.08 | 1.55 |
| 8 | 2.85 | O 47% | 4.38 | 0.87 | 5.76 | 3.67 |
| 9 | 2.96 | O 51% | 2.18 | −0.10 | 1.51 | 1.20 |
| 10 | 3.20 | O 68% | 0.75 | −0.87 | −0.33 | −0.15 |
| 11 | 3.29 | O 72% | 1.06 | −0.57 | −0.21 | 0.09 |
| 12 | 3.38 | O 54% | 1.98 | 1.28 | 0.51 | 1.26 |
| 13 | 3.51 | O 60% | 1.41 | 0.14 | 1.21 | 0.92 |
| 14 | 3.71 | O 60% | 0.97 | 0.45 | 0.36 | 0.59 |
| 15 | 3.76 | O 63% | 1.40 | −0.13 | 0.02 | 0.43 |
| 16 | 3.91 | O 50% | 1.00 | 1.18 | 0.42 | 0.87 |
| 17 | 4.02 | O 55% | 0.54 | 1.76 | 1.17 | 1.16 |
| 18 | 4.17 | O 44% | 1.21 | 1.04 | 1.40 | 1.22 |
| 19 | 4.28 | O 62% | 0.76 | 1.12 | 0.58 | 0.82 |
| 20 | 4.41 | O 55% | 0.04 | 0.51 | 0.70 | 0.41 |
| 21 | 4.50 | O 45% | 0.43 | 0.90 | 0.79 | 0.71 |
| 22 | 4.76 | Ca 42% | 1.81 | 1.04 | 1.74 | 1.53 |
| 23 | 4.88 | O 63% | 0.83 | 1.00 | 0.81 | 0.88 |
| 24 | 4.93 | O 47% | 1.25 | 0.37 | 0.90 | 0.84 |
| 25 | 5.06 | O 62% | 0.87 | 0.63 | 1.20 | 0.90 |
| 26 | 5.09 | O 66% | 0.93 | 1.34 | 1.33 | 1.20 |
| 27 | 5.16 | O 64% | 0.26 | 0.74 | 1.20 | 0.73 |
| 28 | 5.29 | O 55% | 1.53 | 1.09 | 1.57 | 1.40 |
| 29 | 5.37 | O 61% | 0.60 | 1.56 | 0.93 | 1.03 |
| 30 | 5.48 | O 57% | 1.44 | 1.40 | 1.68 | 1.51 |
| 31 | 5.58 | O 53% | 1.81 | 1.73 | 2.32 | 1.95 |
| 32 | 5.63 | O 67% | 0.20 | 0.78 | 0.84 | 0.61 |
| 33 | 5.75 | O 57% | 1.32 | 1.29 | 1.57 | 1.39 |
| 34 | 5.84 | O 72% | 1.63 | 1.83 | 1.57 | 1.68 |
| 35 | 6.00 | O 67% | 0.57 | 0.82 | 0.44 | 0.61 |
| 36 | 6.08 | O 63% | 0.44 | 0.56 | 1.87 | 0.96 |
| 37 | 6.17 | O 65% | 1.00 | 0.91 | 0.87 | 0.93 |
| 38 | 6.26 | O 64% | 0.46 | 0.60 | 0.88 | 0.65 |
| 39 | 6.34 | O 62% | 1.12 | 0.43 | 1.38 | 0.98 |
| 40 | 6.42 | O 46% | 1.47 | 1.97 | 1.82 | 1.75 |
| 41 | 6.61 | O 64% | 0.92 | 1.09 | 1.44 | 1.15 |
| 42 | 6.66 | O 59% | 1.47 | 1.11 | 1.72 | 1.43 |
| 43 | 6.71 | O 54% | 0.58 | 0.40 | 1.45 | 0.81 |
| 44 | 6.86 | O 61% | 0.14 | 0.66 | 0.76 | 0.52 |
| 45 | 6.92 | O 56% | 1.04 | 1.13 | 1.67 | 1.28 |
| 46 | 7.06 | O 59% | 0.61 | 1.10 | 1.29 | 1.00 |
| 47 | 7.10 | O 60% | 1.30 | 1.61 | 1.76 | 1.55 |
| 48 | 7.25 | O 61% | 1.24 | 1.50 | 1.33 | 1.36 |
| 49 | 7.36 | O 52% | 0.95 | 1.65 | 1.41 | 1.34 |
| 50 | 7.49 | O 59% | 0.96 | 1.44 | 1.31 | 1.24 |
| 51 | 7.58 | O 51% | 0.70 | 1.34 | 1.41 | 1.15 |
| 52 | 7.75 | O 54% | 1.29 | 1.18 | 1.90 | 1.46 |
| 53 | 7.80 | O 56% | 1.15 | 1.64 | 1.44 | 1.41 |
| 54 | 7.85 | O 50% | 1.56 | 1.75 | 1.51 | 1.61 |
| 55 | 7.95 | O 44% | 1.87 | 2.48 | 2.07 | 2.14 |
| 56 | 8.06 | O 63% | 1.12 | 1.10 | 1.56 | 1.26 |
| 57 | 8.12 | O 54% | 1.73 | 1.47 | 2.25 | 1.81 |
| 58 | 8.22 | O 51% | 0.80 | 0.92 | 1.89 | 1.20 |
| 59 | 8.34 | O 50% | 1.51 | 1.68 | 1.27 | 1.49 |
| 60 | 8.46 | O 50% | 1.34 | 1.86 | 2.28 | 1.82 |
| 61 | 8.64 | O 51% | 1.41 | 1.54 | 1.85 | 1.60 |
| 62 | 8.69 | O 51% | 1.43 | 1.49 | 1.94 | 1.62 |
| 63 | 8.85 | O 46% | 1.25 | 1.34 | 2.06 | 1.55 |
| 64 | 8.95 | O 50% | 0.59 | 1.33 | 1.63 | 1.18 |
| 65 | 9.02 | O 47% | 1.19 | 2.00 | 1.95 | 1.71 |
| 66 | 9.29 | O 49% | 1.47 | 1.21 | 1.23 | 1.30 |
| 67 | 9.47 | O 54% | 1.08 | 1.37 | 1.72 | 1.39 |
| 68 | 9.61 | O 53% | 1.26 | 1.32 | 1.39 | 1.32 |
| 69 | 9.85 | O 45% | 1.16 | 1.78 | 1.56 | 1.50 |
| 70 | 10.03 | Sc 52% | 1.16 | 1.00 | 1.03 | 1.06 |
| 71 | 10.21 | Ca 47% | 1.23 | 1.37 | 1.60 | 1.40 |
| 72 | 10.37 | O 49% | 0.85 | 0.81 | 1.19 | 0.95 |
| 73 | 10.39 | O 48% | 0.79 | 0.95 | 1.61 | 1.11 |
| 74 | 10.62 | O 45% | 1.10 | 0.56 | 0.84 | 0.83 |
| 75 | 11.20 | O 46% | 0.76 | 1.34 | 1.64 | 1.25 |
| 76 | 11.68 | O 55% | 0.91 | 1.42 | 0.98 | 1.10 |
| 77 | 11.83 | O 55% | 0.64 | 0.36 | 0.61 | 0.54 |
| 78 | 11.95 | O 66% | 0.47 | 0.47 | 0.47 | 0.47 |
| 79 | 12.17 | O 87% | 0.87 | 0.54 | 0.93 | 0.78 |
| 80 | 12.29 | O 96% | 0.67 | 0.32 | 0.90 | 0.63 |
| 81 | 12.60 | O 89% | 0.57 | 0.79 | 0.59 | 0.65 |
| 82 | 12.74 | O 89% | 0.44 | 0.64 | 0.55 | 0.54 |
| 83 | 13.02 | O 92% | 0.25 | 0.21 | 0.63 | 0.37 |
| 84 | 13.41 | O 83% | 0.72 | 0.98 | 0.83 | 0.84 |
| 85 | 13.47 | O 77% | 0.73 | 0.63 | 0.57 | 0.65 |
| 86 | 13.59 | O 90% | 0.67 | 0.64 | 0.74 | 0.68 |
| 87 | 13.99 | O 90% | 0.51 | 1.13 | 0.73 | 0.79 |
| 88 | 14.08 | O 96% | 0.43 | 0.61 | 0.51 | 0.52 |
| 89 | 14.20 | O 92% | 0.48 | 0.62 | 0.68 | 0.59 |
| 90 | 14.33 | O 88% | 0.72 | 1.14 | 0.80 | 0.89 |
| 91 | 14.39 | O 93% | 0.69 | 0.67 | 0.75 | 0.70 |
| 92 | 14.55 | O 86% | 0.54 | 0.88 | 0.87 | 0.77 |
| 93 | 14.62 | O 92% | 0.90 | 0.68 | 0.83 | 0.80 |
| 94 | 14.98 | O 87% | 0.81 | 0.97 | 0.95 | 0.91 |
| 95 | 16.27 | O 73% | 0.06 | 0.07 | 0.09 | 0.07 |
| 96 | 16.56 | O 73% | 0.14 | 0.20 | 0.14 | 0.16 |
| 97 | 16.79 | O 69% | 0.03 | 0.15 | 0.27 | 0.15 |
| 98 | 16.82 | O 69% | 0.19 | 0.16 | 0.18 | 0.18 |
| 99 | 16.89 | O 76% | 0.25 | 0.10 | 0.12 | 0.16 |
| 100 | 16.92 | O 70% | 0.17 | 0.26 | 0.16 | 0.20 |
| 101 | 17.09 | O 71% | 0.25 | 0.29 | 0.20 | 0.25 |
| 102 | 17.16 | O 71% | 0.20 | 0.39 | 0.12 | 0.23 |
| 103 | 17.41 | O 73% | 0.13 | 0.31 | 0.17 | 0.21 |
| 104 | 17.66 | O 72% | 0.19 | 0.33 | 0.36 | 0.29 |
| 105 | 17.68 | O 70% | 0.26 | 0.18 | 0.21 | 0.22 |
| 106 | 17.95 | O 77% | 0.27 | 0.17 | 0.35 | 0.26 |
| 107 | 18.00 | O 71% | 0.18 | 0.38 | 0.37 | 0.31 |
| 108 | 18.10 | O 65% | 0.21 | 0.22 | 0.38 | 0.27 |
| 109 | 18.51 | O 69% | 0.46 | 0.25 | 0.33 | 0.35 |
| 110 | 18.62 | O 72% | 0.43 | 0.26 | 0.26 | 0.32 |
| 111 | 18.76 | O 73% | 0.39 | 0.41 | 0.43 | 0.41 |
| 112 | 18.89 | O 70% | 0.48 | 0.30 | 0.31 | 0.36 |
| 113 | 19.15 | O 73% | 0.40 | 0.34 | 0.35 | 0.37 |
| 114 | 19.23 | O 73% | 0.42 | 0.33 | 0.40 | 0.38 |
| 115 | 19.31 | O 75% | 0.25 | 0.46 | 0.36 | 0.35 |
| 116 | 19.79 | O 76% | 0.43 | 0.49 | 0.47 | 0.46 |
| 117 | 20.06 | O 77% | 0.38 | 0.75 | 0.43 | 0.52 |
| 118 | 20.26 | O 74% | 0.17 | 0.57 | 0.53 | 0.43 |
| 119 | 27.81 | O 73% | 0.89 | 0.34 | −0.41 | 0.27 |
| 120 | 28.62 | O 68% | 0.48 | 0.40 | 0.51 | 0.46 |
| 121 | 29.42 | O 77% | 0.58 | 0.59 | 0.29 | 0.48 |
| 122 | 29.60 | O 97% | 0.35 | 0.35 | 0.38 | 0.36 |
| 123 | 30.06 | O 83% | 0.24 | 0.20 | 0.37 | 0.27 |
| 124 | 30.16 | O 81% | 0.19 | 0.31 | 0.34 | 0.28 |
| 125 | 30.20 | O 84% | 0.37 | 0.56 | 0.34 | 0.42 |
| 126 | 30.33 | O 97% | 0.36 | 0.48 | 0.41 | 0.42 |
| 127 | 30.36 | O 65% | 0.30 | 0.38 | 0.26 | 0.31 |
| 128 | 30.46 | O 76% | 0.38 | 0.47 | 0.37 | 0.41 |
| 129 | 30.61 | O 88% | 0.21 | 0.41 | 0.33 | 0.32 |
| 130 | 30.82 | O 67% | 0.38 | 0.41 | 0.28 | 0.36 |
| 131 | 30.83 | O 67% | 0.27 | 0.32 | 0.34 | 0.31 |
| 132 | 31.04 | O 76% | 0.30 | 0.24 | 0.38 | 0.31 |
| 133 | 31.20 | O 61% | 0.44 | 0.52 | 0.41 | 0.46 |
| 134 | 31.28 | O 77% | 0.27 | 0.51 | 0.42 | 0.40 |
| 135 | 31.36 | O 62% | 0.37 | 0.36 | 0.45 | 0.39 |
| 136 | 31.43 | O 65% | 0.38 | 0.40 | 0.49 | 0.42 |
| 137 | 31.67 | O 62% | 0.47 | 0.46 | 0.36 | 0.43 |
| 138 | 31.99 | O 60% | 0.45 | 0.41 | 0.21 | 0.36 |
| 139 | 32.13 | O 59% | 0.32 | 0.35 | 0.37 | 0.35 |
| 140 | 32.36 | O 60% | 0.27 | 0.53 | 0.49 | 0.43 |
| 141 | 32.45 | O 59% | 0.34 | 0.32 | 0.50 | 0.38 |
| 142 | 32.63 | O 65% | 0.47 | 0.36 | 0.39 | 0.40 |
| 143 | 32.92 | O 62% | 0.64 | 0.38 | 0.53 | 0.52 |
| 144 | 33.39 | O 58% | 0.41 | 0.43 | 0.45 | 0.43 |
| 145 | 33.62 | O 58% | 0.40 | 0.45 | 0.46 | 0.44 |
| 146 | 34.38 | O 58% | 0.33 | 0.36 | 0.48 | 0.39 |
| 147 | 34.53 | O 60% | 0.32 | 0.28 | 0.35 | 0.32 |
| 148 | 35.03 | O 61% | 0.45 | 0.28 | 0.26 | 0.33 |
| 149 | 35.33 | O 59% | 0.26 | 0.40 | 0.35 | 0.34 |
| 150 | 35.85 | O 60% | 0.26 | 0.29 | 0.32 | 0.29 |

Over the whole mesh, with the branches numbered by frequency at each wave vector:

| Branch | Range (THz) | Mean γ | Its standard deviation | Heat capacity at 300 K (k) | Mostly |
| --- | --- | --- | --- | --- | --- |
| 1 | 0.37 to 2.14 | −0.17 | 0.89 | 0.993 | O 52% |
| 2 | 0.62 to 2.51 | 0.99 | 0.65 | 0.991 | O 50% |
| 3 | 0.99 to 2.75 | 0.64 | 0.76 | 0.989 | O 52% |
| 4 | 1.68 to 3.00 | 0.52 | 0.68 | 0.987 | O 51% |
| 5 | 1.85 to 3.07 | 0.65 | 0.67 | 0.985 | O 53% |
| 6 | 2.03 to 3.25 | 0.77 | 0.61 | 0.983 | O 53% |
| 7 | 2.62 to 3.37 | 0.87 | 0.57 | 0.981 | O 53% |
| 8 | 2.78 to 3.51 | 0.81 | 0.69 | 0.979 | O 55% |
| 9 | 2.95 to 3.61 | 0.78 | 0.58 | 0.977 | O 55% |
| 10 | 3.09 to 3.75 | 0.69 | 0.48 | 0.976 | O 57% |
| 11 | 3.21 to 3.84 | 0.78 | 0.43 | 0.974 | O 57% |
| 12 | 3.30 to 3.95 | 0.84 | 0.39 | 0.973 | O 55% |
| 13 | 3.45 to 4.02 | 0.94 | 0.34 | 0.971 | O 54% |
| 14 | 3.56 to 4.10 | 0.91 | 0.32 | 0.969 | O 53% |
| 15 | 3.71 to 4.19 | 0.97 | 0.36 | 0.967 | O 53% |
| 16 | 3.79 to 4.25 | 0.92 | 0.29 | 0.966 | O 53% |
| 17 | 3.94 to 4.36 | 0.88 | 0.28 | 0.964 | O 53% |
| 18 | 4.03 to 4.53 | 0.92 | 0.27 | 0.962 | O 52% |
| 19 | 4.19 to 4.60 | 0.91 | 0.25 | 0.960 | O 52% |
| 20 | 4.32 to 4.72 | 0.89 | 0.25 | 0.957 | O 52% |
| 21 | 4.51 to 4.81 | 0.86 | 0.28 | 0.955 | O 52% |
| 22 | 4.59 to 4.94 | 0.93 | 0.27 | 0.953 | O 52% |
| 23 | 4.72 to 4.99 | 0.95 | 0.28 | 0.951 | O 53% |
| 24 | 4.80 to 5.10 | 1.06 | 0.31 | 0.949 | O 54% |
| 25 | 4.89 to 5.25 | 0.99 | 0.34 | 0.946 | O 55% |
| 26 | 5.02 to 5.33 | 1.08 | 0.25 | 0.944 | O 56% |
| 27 | 5.13 to 5.42 | 1.06 | 0.26 | 0.943 | O 57% |
| 28 | 5.22 to 5.52 | 1.05 | 0.28 | 0.941 | O 57% |
| 29 | 5.31 to 5.62 | 1.00 | 0.24 | 0.939 | O 57% |
| 30 | 5.36 to 5.73 | 1.01 | 0.28 | 0.937 | O 58% |
| 31 | 5.47 to 5.79 | 1.00 | 0.23 | 0.935 | O 59% |
| 32 | 5.55 to 5.89 | 0.99 | 0.26 | 0.933 | O 60% |
| 33 | 5.64 to 5.98 | 1.04 | 0.23 | 0.931 | O 60% |
| 34 | 5.76 to 6.06 | 1.07 | 0.25 | 0.929 | O 61% |
| 35 | 5.86 to 6.17 | 1.08 | 0.24 | 0.926 | O 60% |
| 36 | 5.95 to 6.24 | 1.08 | 0.21 | 0.925 | O 59% |
| 37 | 6.07 to 6.32 | 1.05 | 0.23 | 0.922 | O 60% |
| 38 | 6.13 to 6.42 | 1.04 | 0.21 | 0.920 | O 61% |
| 39 | 6.23 to 6.51 | 1.07 | 0.20 | 0.918 | O 61% |
| 40 | 6.36 to 6.59 | 1.16 | 0.20 | 0.915 | O 60% |
| 41 | 6.43 to 6.67 | 1.16 | 0.20 | 0.913 | O 60% |
| 42 | 6.54 to 6.75 | 1.13 | 0.21 | 0.911 | O 60% |
| 43 | 6.65 to 6.88 | 1.12 | 0.16 | 0.908 | O 61% |
| 44 | 6.75 to 6.97 | 1.10 | 0.16 | 0.905 | O 61% |
| 45 | 6.87 to 7.07 | 1.14 | 0.18 | 0.903 | O 62% |
| 46 | 6.94 to 7.17 | 1.16 | 0.17 | 0.900 | O 61% |
| 47 | 7.05 to 7.23 | 1.27 | 0.15 | 0.898 | O 59% |
| 48 | 7.14 to 7.40 | 1.36 | 0.14 | 0.895 | O 59% |
| 49 | 7.25 to 7.46 | 1.35 | 0.16 | 0.892 | O 58% |
| 50 | 7.36 to 7.58 | 1.29 | 0.15 | 0.889 | O 59% |
| 51 | 7.46 to 7.65 | 1.36 | 0.14 | 0.887 | O 57% |
| 52 | 7.56 to 7.78 | 1.42 | 0.15 | 0.884 | O 55% |
| 53 | 7.69 to 7.87 | 1.47 | 0.17 | 0.880 | O 55% |
| 54 | 7.80 to 8.00 | 1.47 | 0.18 | 0.877 | O 56% |
| 55 | 7.94 to 8.12 | 1.45 | 0.17 | 0.874 | O 53% |
| 56 | 8.01 to 8.24 | 1.49 | 0.17 | 0.870 | O 51% |
| 57 | 8.11 to 8.33 | 1.47 | 0.16 | 0.867 | O 50% |
| 58 | 8.21 to 8.47 | 1.50 | 0.18 | 0.864 | O 50% |
| 59 | 8.36 to 8.57 | 1.54 | 0.16 | 0.860 | O 53% |
| 60 | 8.47 to 8.71 | 1.52 | 0.15 | 0.856 | O 51% |
| 61 | 8.57 to 8.88 | 1.42 | 0.15 | 0.852 | O 51% |
| 62 | 8.71 to 8.97 | 1.41 | 0.17 | 0.849 | O 50% |
| 63 | 8.82 to 9.06 | 1.41 | 0.18 | 0.845 | O 51% |
| 64 | 8.94 to 9.16 | 1.33 | 0.13 | 0.842 | O 50% |
| 65 | 9.04 to 9.28 | 1.37 | 0.17 | 0.838 | O 50% |
| 66 | 9.20 to 9.43 | 1.33 | 0.14 | 0.834 | O 49% |
| 67 | 9.32 to 9.62 | 1.35 | 0.12 | 0.829 | O 48% |
| 68 | 9.46 to 9.79 | 1.29 | 0.14 | 0.824 | O 47% |
| 69 | 9.60 to 9.99 | 1.24 | 0.12 | 0.819 | O 47% |
| 70 | 9.76 to 10.25 | 1.14 | 0.12 | 0.812 | O 42% |
| 71 | 9.89 to 10.39 | 1.14 | 0.16 | 0.807 | O 43% |
| 72 | 10.08 to 10.62 | 1.09 | 0.13 | 0.801 | O 44% |
| 73 | 10.26 to 10.84 | 1.07 | 0.14 | 0.794 | O 45% |
| 74 | 10.44 to 11.17 | 1.09 | 0.15 | 0.786 | O 43% |
| 75 | 10.61 to 11.50 | 1.01 | 0.16 | 0.778 | O 44% |
| 76 | 10.84 to 11.76 | 0.96 | 0.14 | 0.770 | O 45% |
| 77 | 11.23 to 11.98 | 1.01 | 0.24 | 0.756 | O 52% |
| 78 | 11.77 to 12.21 | 0.86 | 0.16 | 0.742 | O 72% |
| 79 | 12.18 to 12.35 | 0.67 | 0.10 | 0.733 | O 90% |
| 80 | 12.26 to 12.53 | 0.61 | 0.07 | 0.729 | O 86% |
| 81 | 12.38 to 12.75 | 0.56 | 0.05 | 0.723 | O 89% |
| 82 | 12.57 to 12.99 | 0.57 | 0.05 | 0.716 | O 88% |
| 83 | 12.85 to 13.13 | 0.54 | 0.08 | 0.708 | O 91% |
| 84 | 13.09 to 13.43 | 0.64 | 0.23 | 0.697 | O 89% |
| 85 | 13.23 to 13.52 | 0.81 | 0.18 | 0.694 | O 84% |
| 86 | 13.50 to 13.83 | 0.74 | 0.05 | 0.683 | O 91% |
| 87 | 13.62 to 14.06 | 0.76 | 0.06 | 0.676 | O 89% |
| 88 | 13.88 to 14.15 | 0.64 | 0.13 | 0.669 | O 94% |
| 89 | 14.05 to 14.22 | 0.68 | 0.10 | 0.664 | O 92% |
| 90 | 14.16 to 14.38 | 0.70 | 0.08 | 0.660 | O 93% |
| 91 | 14.24 to 14.46 | 0.70 | 0.05 | 0.656 | O 91% |
| 92 | 14.43 to 14.64 | 0.65 | 0.10 | 0.649 | O 89% |
| 93 | 14.60 to 14.84 | 0.80 | 0.02 | 0.643 | O 91% |
| 94 | 14.83 to 15.24 | 0.89 | 0.03 | 0.630 | O 92% |
| 95 | 16.29 to 16.47 | 0.11 | 0.01 | 0.580 | O 74% |
| 96 | 16.49 to 16.70 | 0.15 | 0.02 | 0.573 | O 71% |
| 97 | 16.73 to 16.83 | 0.13 | 0.01 | 0.567 | O 73% |
| 98 | 16.83 to 16.93 | 0.15 | 0.02 | 0.563 | O 71% |
| 99 | 16.88 to 17.04 | 0.17 | 0.02 | 0.560 | O 72% |
| 100 | 16.93 to 17.13 | 0.22 | 0.02 | 0.557 | O 71% |
| 101 | 17.06 to 17.21 | 0.21 | 0.02 | 0.554 | O 71% |
| 102 | 17.15 to 17.32 | 0.23 | 0.04 | 0.550 | O 72% |
| 103 | 17.27 to 17.48 | 0.24 | 0.02 | 0.544 | O 72% |
| 104 | 17.66 to 17.78 | 0.26 | 0.02 | 0.533 | O 73% |
| 105 | 17.69 to 17.89 | 0.30 | 0.02 | 0.529 | O 74% |
| 106 | 17.95 to 18.09 | 0.33 | 0.04 | 0.522 | O 75% |
| 107 | 18.01 to 18.30 | 0.32 | 0.03 | 0.517 | O 71% |
| 108 | 18.11 to 18.45 | 0.32 | 0.03 | 0.512 | O 72% |
| 109 | 18.40 to 18.59 | 0.34 | 0.02 | 0.505 | O 71% |
| 110 | 18.62 to 18.84 | 0.34 | 0.02 | 0.498 | O 73% |
| 111 | 18.73 to 18.94 | 0.41 | 0.02 | 0.492 | O 72% |
| 112 | 18.84 to 19.13 | 0.36 | 0.02 | 0.487 | O 70% |
| 113 | 19.14 to 19.28 | 0.36 | 0.02 | 0.481 | O 73% |
| 114 | 19.24 to 19.40 | 0.36 | 0.02 | 0.477 | O 74% |
| 115 | 19.32 to 19.62 | 0.41 | 0.02 | 0.473 | O 73% |
| 116 | 19.53 to 19.87 | 0.41 | 0.03 | 0.466 | O 74% |
| 117 | 19.84 to 20.20 | 0.53 | 0.01 | 0.454 | O 76% |
| 118 | 20.12 to 20.35 | 0.42 | 0.01 | 0.446 | O 72% |
| 119 | 27.82 to 28.38 | 0.27 | 0.01 | 0.230 | O 75% |
| 120 | 28.64 to 29.40 | 0.42 | 0.03 | 0.211 | O 77% |
| 121 | 29.42 to 29.61 | 0.44 | 0.03 | 0.202 | O 84% |
| 122 | 29.54 to 29.65 | 0.38 | 0.01 | 0.200 | O 96% |
| 123 | 29.98 to 30.13 | 0.33 | 0.05 | 0.192 | O 83% |
| 124 | 30.05 to 30.22 | 0.32 | 0.03 | 0.190 | O 79% |
| 125 | 30.20 to 30.31 | 0.37 | 0.03 | 0.188 | O 83% |
| 126 | 30.29 to 30.35 | 0.38 | 0.02 | 0.187 | O 83% |
| 127 | 30.36 to 30.49 | 0.34 | 0.01 | 0.185 | O 74% |
| 128 | 30.47 to 30.63 | 0.32 | 0.04 | 0.183 | O 87% |
| 129 | 30.62 to 30.77 | 0.38 | 0.05 | 0.181 | O 75% |
| 130 | 30.78 to 30.91 | 0.34 | 0.03 | 0.178 | O 71% |
| 131 | 30.81 to 31.04 | 0.32 | 0.03 | 0.176 | O 75% |
| 132 | 30.98 to 31.20 | 0.38 | 0.03 | 0.174 | O 65% |
| 133 | 31.15 to 31.30 | 0.42 | 0.03 | 0.171 | O 66% |
| 134 | 31.26 to 31.41 | 0.42 | 0.02 | 0.170 | O 66% |
| 135 | 31.34 to 31.51 | 0.40 | 0.03 | 0.168 | O 62% |
| 136 | 31.48 to 31.71 | 0.41 | 0.02 | 0.165 | O 61% |
| 137 | 31.63 to 31.96 | 0.39 | 0.02 | 0.162 | O 61% |
| 138 | 31.91 to 32.09 | 0.42 | 0.03 | 0.159 | O 60% |
| 139 | 32.13 to 32.32 | 0.37 | 0.03 | 0.155 | O 60% |
| 140 | 32.21 to 32.54 | 0.37 | 0.04 | 0.153 | O 60% |
| 141 | 32.40 to 32.82 | 0.37 | 0.05 | 0.150 | O 60% |
| 142 | 32.67 to 33.53 | 0.45 | 0.03 | 0.141 | O 60% |
| 143 | 32.95 to 33.58 | 0.44 | 0.02 | 0.138 | O 59% |
| 144 | 33.40 to 33.71 | 0.45 | 0.02 | 0.135 | O 58% |
| 145 | 33.66 to 34.41 | 0.35 | 0.03 | 0.127 | O 60% |
| 146 | 34.35 to 34.66 | 0.34 | 0.04 | 0.123 | O 60% |
| 147 | 34.54 to 35.03 | 0.37 | 0.05 | 0.120 | O 60% |
| 148 | 34.93 to 35.34 | 0.34 | 0.02 | 0.115 | O 60% |
| 149 | 35.07 to 35.77 | 0.35 | 0.03 | 0.113 | O 60% |
| 150 | 35.38 to 36.64 | 0.34 | 0.03 | 0.108 | O 60% |

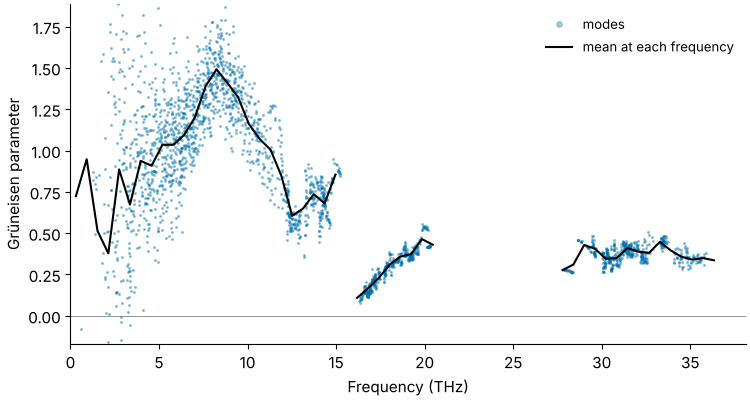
The volume Grüneisen parameters of 2,500 modes of F1 picked at random from the mesh, of which 23 lie outside the plot. A positive one softens as the crystal swells. Modes with a negative one hold 1.6% of the heat capacity at 300 K.

### Expansion to first order

Warming at a fixed cell builds up a thermal pressure, positive in compression, whose slope with temperature is Σ c·γᵢ/V over the modes, where c is a mode's heat capacity. Letting the cell yield turns that into α = S·Σ c·γ/V. At 300 K, Cv = 1.9829 k per atom and V = 12.695 Å³ per atom, so Cv/V = 2.1565 MPa/K.

| Direction | γ, weighted by heat capacity | Thermal pressure's slope (MPa/K) | α (10⁻⁶/K) |
| --- | --- | --- | --- |
| xx | 0.825 | 1.779 | 7.73 |
| yy | 0.858 | 1.850 | 6.13 |
| zz | 0.996 | 2.147 | 9.01 |
| yz | 0.006 | 0.012 | −1.43 |
| xz | −0.082 | −0.176 | 1.36 |
| xy | 0.090 | 0.195 | 1.81 |

The first three add up to a volume coefficient of 22.9×10⁻⁶/K, and the shears are engineering strains. The tensor's principal values are 5.5, 8.1, 9.3×10⁻⁶/K. Zero-point motion alone swells the static cell by 0.77% in volume. The heat capacity at constant pressure adds T·V·α·C·α, which is 0.0123 k per atom at 300 K.

| T (K) | γ = αBV/Cv | α along a (10⁻⁶/K) | along b | along c | α volume | Volume over the static one (%) | Cp (J/(K mol of atoms)) |
| --- | --- | --- | --- | --- | --- | --- | --- |
| 30 | 0.590 | 0.23 | 0.44 | 0.00 | 0.61 | 0.771 | 0.639 |
| 40 | 0.701 | 0.66 | 0.68 | 0.26 | 1.51 | 0.772 | 1.332 |
| 50 | 0.777 | 1.18 | 0.95 | 0.70 | 2.73 | 0.775 | 2.172 |
| 75 | 0.889 | 2.55 | 1.78 | 2.20 | 6.43 | 0.786 | 4.468 |
| 100 | 0.935 | 3.74 | 2.65 | 3.72 | 10.03 | 0.807 | 6.630 |
| 125 | 0.947 | 4.68 | 3.43 | 5.00 | 13.05 | 0.836 | 8.524 |
| 150 | 0.942 | 5.43 | 4.08 | 6.00 | 15.47 | 0.871 | 10.163 |
| 200 | 0.914 | 6.49 | 5.05 | 7.41 | 18.94 | 0.958 | 12.832 |
| 250 | 0.884 | 7.21 | 5.73 | 8.30 | 21.24 | 1.059 | 14.915 |
| 300 | 0.856 | 7.73 | 6.23 | 8.91 | 22.87 | 1.169 | 16.589 |
| 350 | 0.834 | 8.12 | 6.61 | 9.34 | 24.07 | 1.287 | 17.951 |
| 400 | 0.816 | 8.42 | 6.90 | 9.67 | 24.99 | 1.410 | 19.065 |
| 450 | 0.802 | 8.66 | 7.13 | 9.91 | 25.71 | 1.536 | 19.980 |
| 500 | 0.791 | 8.86 | 7.31 | 10.11 | 26.28 | 1.666 | 20.734 |
| 600 | 0.775 | 9.14 | 7.58 | 10.39 | 27.11 | 1.934 | 21.880 |
| 700 | 0.764 | 9.33 | 7.76 | 10.57 | 27.66 | 2.208 | 22.692 |
| 800 | 0.757 | 9.47 | 7.88 | 10.70 | 28.05 | 2.486 | 23.287 |
| 900 | 0.752 | 9.56 | 7.97 | 10.79 | 28.33 | 2.768 | 23.737 |
| 1000 | 0.748 | 9.64 | 8.04 | 10.86 | 28.54 | 3.053 | 24.089 |

Under 30 K the mesh is too coarse for the few modes that count.

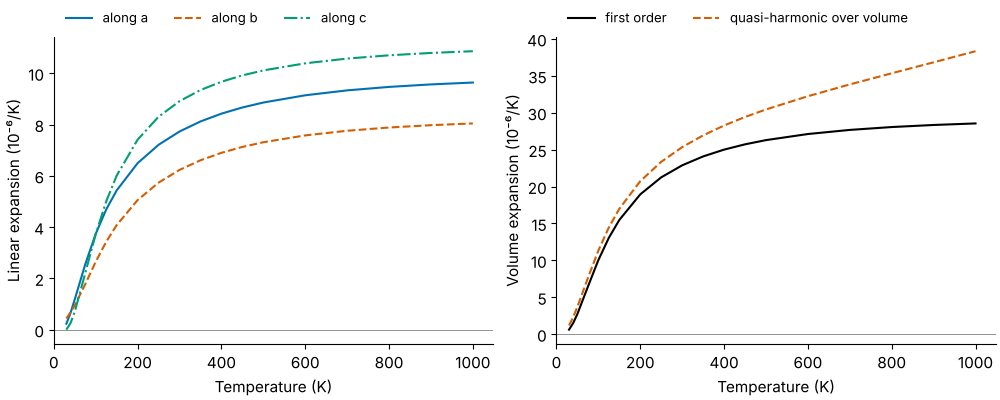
The coefficients of thermal expansion of F1, along the conventional cell's axes to first order (left) and of its volume (right). The quasi-harmonic curve ends where its least free energy leaves the volumes in the fit, or at 1,000 K.

### The quasi-harmonic approximation over volume

At each of these volumes the cell's shape and the atoms were relaxed in the static potential, and the phonons were calculated again. Energies are in meV per atom, the static one being measured from the static minimum.

| Change (%) | Volume (Å³/atom) | Static energy | Static pressure (GPa) | Lowest mode (THz) | Mean (THz) | Phonons' free energy at 0 K | 300 K | 600 K | 900 K | In the fit |
| --- | --- | --- | --- | --- | --- | --- | --- | --- | --- | --- |
| −3.5 | 12.251 | 4.14 | 3.077 | 0.41 | 14.823 | 91.95 | 70.10 | −1.44 | −107.07 | yes |
| −2.0 | 12.441 | 1.32 | 1.695 | 0.38 | 14.699 | 91.19 | 69.01 | −3.21 | −109.59 | yes |
| −1.0 | 12.568 | 0.32 | 0.828 | 0.38 | 14.619 | 90.69 | 68.29 | −4.38 | −111.25 | yes |
| 0.0 | 12.695 | 0.00 | 0.000 | 0.37 | 14.540 | 90.20 | 67.57 | −5.57 | −112.96 | yes |
| 1.0 | 12.822 | 0.31 | −0.787 | 0.37 | 14.460 | 89.70 | 66.79 | −6.86 | −114.81 | yes |
| 2.0 | 12.949 | 1.23 | −1.539 | 0.36 | 14.382 | 89.22 | 66.04 | −8.13 | −116.62 | yes |
| 3.5 | 13.139 | 3.70 | −2.594 | 0.36 | 14.268 | 88.51 | 64.86 | −10.11 | −119.49 | yes |
| 5.0 | 13.330 | 7.36 | −3.538 | 0.34 | 14.159 | 87.84 | 63.66 | −12.18 | −122.47 | yes |
| 7.0 | 13.584 | 13.70 | −4.426 | 0.28 | 14.051 | 87.16 | 62.35 | −14.49 | −125.84 | yes |
| 9.5 | 13.901 | 16.69 | −3.974 | 0.39 | 14.073 | 87.30 | 62.29 | −14.77 | −126.32 | no |

Modes that are imaginary or under 0.1 THz are left out of the sums, and take their entropy with them. So the fit uses the longest run of volumes round the static one in which a real lowest mode keeps a third of its frequency, the share that is left out changes by under 0.05%, the cell relaxed, and the results lie on smooth curves.

The static energy is fitted by a third-order Birch–Murnaghan curve, which gives the calculated pressures within 0.16 GPa, and the phonons' free energy by a parabola, which misses it at 300 K by at most 0.110 meV per atom. Their sum F is least at the equilibrium volume. There B = V·∂²F/∂V², α = (∂s/∂V)/B with s the entropy, and Cp = Cv + T·V·B·α².

| T (K) | Volume (Å³/atom) | B (GPa) | α volume (10⁻⁶/K) | The same to first order | Cp (J/(K mol of atoms)) |
| --- | --- | --- | --- | --- | --- |
| 0 | 12.7887 | 79.7 | 0.0 | 0.0 | 0.000 |
| 50 | 12.7893 | 79.5 | 3.7 | 2.7 | 2.210 |
| 75 | 12.7910 | 79.2 | 7.6 | 6.4 | 4.529 |
| 100 | 12.7940 | 78.9 | 11.3 | 10.0 | 6.701 |
| 125 | 12.7983 | 78.6 | 14.5 | 13.1 | 8.598 |
| 150 | 12.8033 | 78.2 | 17.0 | 15.5 | 10.237 |
| 200 | 12.8157 | 77.4 | 20.7 | 18.9 | 12.904 |
| 250 | 12.8297 | 76.6 | 23.3 | 21.2 | 14.986 |
| 300 | 12.8453 | 75.8 | 25.3 | 22.9 | 16.661 |
| 350 | 12.8620 | 75.0 | 26.9 | 24.1 | 18.027 |
| 400 | 12.8800 | 74.2 | 28.3 | 25.0 | 19.145 |
| 450 | 12.8986 | 73.3 | 29.4 | 25.7 | 20.065 |
| 500 | 12.9176 | 72.5 | 30.4 | 26.3 | 20.825 |
| 600 | 12.9583 | 70.8 | 32.2 | 27.1 | 21.989 |
| 700 | 13.0013 | 69.0 | 33.8 | 27.7 | 22.824 |
| 800 | 13.0463 | 67.3 | 35.3 | 28.1 | 23.449 |
| 900 | 13.0936 | 65.5 | 36.8 | 28.3 | 23.938 |
| 1000 | 13.1426 | 63.7 | 38.3 | 28.5 | 24.337 |

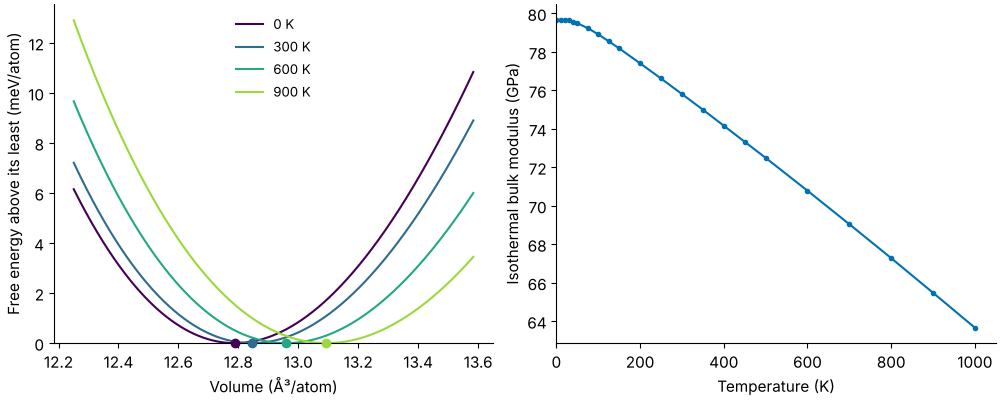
The fitted quasi-harmonic free energy of F1 against volume, each curve measured from its own lowest value, with a dot on each minimum that lies inside the range (left). The bulk modulus is the curvature at the minimum (right).

### Error bars

The first-order calculation was repeated with a supercell of 1500 atoms, a mesh of 8×6×2 and strains of ±1.0%. Its lowest mode is 0.49 THz. At 300 K the two runs give the following.

| Run | α along a (10⁻⁶/K) | along b | along c | α volume | γ = αBV/Cv | Static B (GPa) | Cp (J/(K mol of atoms)) | Entropy (J/(K mol of atoms)) |
| --- | --- | --- | --- | --- | --- | --- | --- | --- |
| Main | 7.73 | 6.23 | 8.91 | 22.87 | 0.86 | 80.76 | 16.59 | 16.38 |
| Repeated | 7.20 | 6.64 | 8.90 | 22.64 | 0.85 | 80.64 | 16.59 | 16.39 |

The fit over volume was repeated without an outer volume.

| Fit | B (GPa) | α volume (10⁻⁶/K) |
| --- | --- | --- |
| All volumes | 75.81 | 25.33 |
| Without the smallest | 77.28 | 25.04 |
| Without the largest | 75.17 | 26.01 |

The potential was tested against r²SCAN+rVV10 in a cell of 50 atoms of F1, at rest and with every atom moved at random by about 0.06 Å along each axis, one way and then the opposite way. The part of the forces that changes sign is harmonic, and the part that keeps its sign is anharmonic.

| Part | DFT's rms force (eV/Å) | The potential's over DFT's, by least squares | Rms miss |
| --- | --- | --- | --- |
| Harmonic | 2.3577 | 1.02 | 2% |
| Anharmonic | 0.7980 | 1.00 | 1% |

Scaling each set of constants to match DFT gives a further row. The expansion goes as the cubic constants over the square of the harmonic ones, γ as their plain ratio, B as the harmonic ones, and the entropy as −1.5R times their logarithm.

| Value | Source | Arithmetic | Change |
| --- | --- | --- | --- |
| Volume expansion, first order (10⁻⁶/K) | supercell, mesh and strain | 22.64 − 22.87 | −0.23 |
| Volume expansion, first order (10⁻⁶/K) | the two theories | 25.33 − 22.87 | 2.46 |
| Volume expansion, first order (10⁻⁶/K) | the potential against DFT | 22.87 × (1.02²/1.00 − 1) | 0.92 |
| Volume expansion, quasi-harmonic over volume (10⁻⁶/K) | the two theories | 22.87 − 25.33 | −2.46 |
| Volume expansion, quasi-harmonic over volume (10⁻⁶/K) | the fit's range | 26.01 − 25.33 | 0.68 |
| Volume expansion, quasi-harmonic over volume (10⁻⁶/K) | the potential against DFT | 25.33 × (1.02²/1.00 − 1) | 1.02 |
| Grüneisen parameter, αBV/Cv | supercell, mesh and strain | 0.85 − 0.86 | −0.01 |
| Grüneisen parameter, αBV/Cv | the two theories | 2.46 × 0.0374, which is BV/Cv in 10⁶ K | 0.09 |
| Grüneisen parameter, αBV/Cv | the potential against DFT | 0.86 × (1.02/1.00 − 1) | 0.02 |
| Cp (J/(K mol of atoms)) | supercell, mesh and strain | 16.59 − 16.59 | 0.00 |
| Cp (J/(K mol of atoms)) | the expansion's bar | 2 × 2.64/22.87 × 0.10, which is Cp − Cv | 0.02 |
| Vibrational entropy (J/(K mol of atoms)) | supercell, mesh and strain | 16.39 − 16.38 | 0.01 |
| Vibrational entropy (J/(K mol of atoms)) | the potential against DFT | 1.5R × ln 1.02 | 0.25 |
| Static bulk modulus (GPa) | supercell, mesh and strain | 80.64 − 80.76 | −0.12 |
| Static bulk modulus (GPa) | the potential against DFT | 80.76 × (1/1.02 − 1) | −1.58 |
| Bulk modulus, quasi-harmonic over volume (GPa) | the fit's range | 77.28 − 75.81 | 1.47 |
| Bulk modulus, quasi-harmonic over volume (GPa) | the potential against DFT | 75.81 × (1/1.02 − 1) | −1.49 |

A value's bar is the root of the sum of the squares of its changes, and at least one in the last place that is printed.

## The polymorph's values

| At 300 K | Value | Error bar | The bar covers |
| --- | --- | --- | --- |
| Volume expansion, first order (10⁻⁶/K) | 22.9 | ±2.6 | supercell, mesh and strain; the two theories; the potential against DFT |
| Volume expansion, quasi-harmonic over volume (10⁻⁶/K) | 25.3 | ±2.7 | the two theories; the fit's range; the potential against DFT |
| Grüneisen parameter, αBV/Cv | 0.86 | ±0.09 | supercell, mesh and strain; the two theories; the potential against DFT |
| Cp (J/(K mol of atoms)) | 16.59 | ±0.02 | supercell, mesh and strain; the expansion's bar |
| Vibrational entropy (J/(K mol of atoms)) | 16.38 | ±0.25 | supercell, mesh and strain; the potential against DFT |
| Static bulk modulus (GPa) | 80.8 | ±1.6 | supercell, mesh and strain; the potential against DFT |
| Bulk modulus, quasi-harmonic over volume (GPa) | 75.8 | ±2.1 | the fit's range; the potential against DFT |
| Cp (J/(g K)) | 0.703 | ±0.001 | supercell, mesh and strain; the expansion's bar |
| Debye temperature of the hot limit, from the mean square frequency (K) | 1099 | not calculated | nothing |

The linear expansion of F1 at 300 K, to first order and in 10⁻⁶/K, is:

| Run | Along a | Along b | Along c | Least principal value | Middle | Greatest |
| --- | --- | --- | --- | --- | --- | --- |
| Main | 7.7 | 6.2 | 8.9 | 5.5 | 8.1 | 9.3 |
| Repeated with other settings | 7.2 | 6.6 | 8.9 | 5.2 | 8.3 | 9.2 |

No bar covers anharmonicity beyond the quasi-harmonic level or the functional's error. The test against DFT enters only as overall ratios of the forces in a fixed cell, and strains nothing, so the potential's error can be far over these bars, most of all in the bulk modulus. No separate long-range electric term is added to the phonons, so the splitting of longitudinal from transverse optical modes is missing at Γ and rough near it. Values above room temperature assume that the phase survives.
